# Growing a film: the amorphous limit and substrates: NaZn2AsSe, polymorph F1

The nominal charges in NaZn2AsSe are Na +1, Zn +2, As -3 and Se -2.

Five copies of S1, of 100 atoms each, were melted in the learned potential at 2500 K, which is superheated and no melting point, and held there for 8 ps. Each liquid was relaxed as it stood, and also cooled from 1875 to 500 K at 43 K/ps and then relaxed.

To melt it, the crystal was expanded and heated in steps. The slowest element's mean square displacement in each step, as the median of the five, and then in each held liquid over its second half:
```
1200 K  0.24 Å²
1600 K  0.46 Å²
2000 K  2.57 Å²
2500 K  10.45 Å²
in the liquids: 27.6 22.5 13.8 25.3 24.2 Å²
```

Energies in meV/atom at 0 K. Strongest Bragg peak (S1 has 1.00; above 0.5 not counted as a glass). Share of the nominal anions bonded to another one.
```
melt  quench   E - E(S1)  V/V(S1)  Bragg peak  paired anions
   1  at once     +222.1     1.08        0.17           0.25
   2  at once     +220.5     1.09        0.23           0.28
   3  at once     +239.2     1.11        0.20           0.35
   4  at once     +245.1     1.08        0.23           0.35
   5  at once     +226.5     1.09        0.18           0.28
   1  cooled      +149.4     1.12        0.15           0.05
   2  cooled      +131.9     1.06        0.19           0.05
   3  cooled      +152.9     1.09        0.19           0.10
   4  cooled      +175.4     1.10        0.21           0.20
   5  cooled      +143.9     1.11        0.19           0.05
at once: 5 glasses, lowest +220.5, mean +230.7, standard deviation 10.9
cooled: 5 glasses, lowest +131.9, mean +150.7, standard deviation 15.9
```

The samples are small and were cooled in picoseconds, so a real amorphous film would lie lower, and the limit is an upper bound. The standard deviation is between melts, and leaves out the error of the potential. Only lattices were compared, with nothing calculated of the interface or of reactions at it. Matches in large cells often arise by chance. The glasses have more bonds between anions than the crystal, so they aren't quite the same compound in another arrangement.

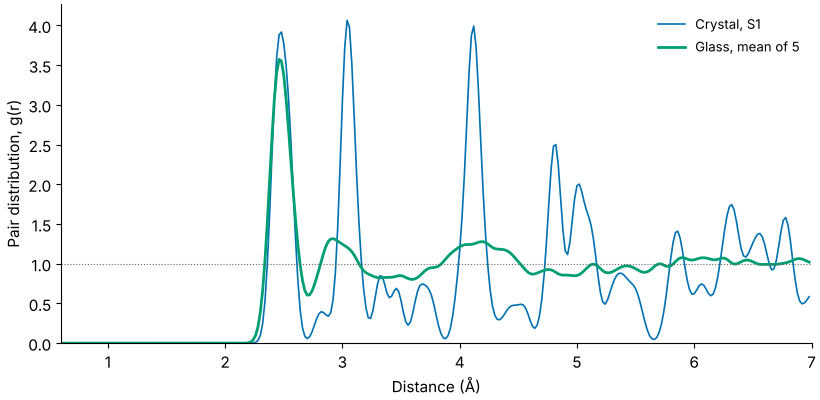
The pair distribution of all atoms in S1 and in the cooled glasses, broadened by 0.05 Å.

Each close polymorph's matches follow. Planes are indexed in the conventional cell on the first line, and a positive strain stretches the film.

```
F1: P-3m1, a b c 4.101 4.101 14.461, angles 90.0 90.0 120.0, from DFT, at this ordering's positions with shared sites taken as one
substrate  face        film plane  cells, film:substrate  area (Å²)  film's strains (%)
Ge         (1 1 1)     (0 0 1)                       1:1       13.8  -2.50 -2.50
GaAs       (1 1 1)     (0 0 1)                       1:1       13.8  -2.59 -2.59
InP        (1 1 1)     (0 0 1)                       1:1       15.0  +1.50 +1.50
MgO        (0 0 1)     (0 1 1)                       1:7       61.3  +2.09 -1.60
KTaO3      (0 0 1)     (0 1 2)                       1:4       63.4  -1.14 -2.90
Al2O3      (0 0 0 1)   (1 0 0)                       2:6      117.2  +0.30 -1.47
substrates that match: 9 of 29, the first 6 shown
```

```
F2: R3m, a b c 4.086 4.086 130.974, angles 90.0 90.0 120.0, from DFT, at this ordering's positions with shared sites taken as one
substrate  face        film plane  cells, film:substrate  area (Å²)  film's strains (%)
Ge         (1 1 1)     (0 0 1)                       1:1       13.8  -2.16 -2.16
GaAs       (1 1 1)     (0 0 1)                       1:1       13.8  -2.24 -2.24
InP        (1 1 1)     (0 0 1)                       1:1       15.0  +1.86 +1.86
substrates that match: 3 of 29
```

```
F3: P3m1, a b c 4.088 4.088 29.140, angles 90.0 90.0 120.0, from DFT, at this ordering's positions with shared sites taken as one
substrate  face        film plane  cells, film:substrate  area (Å²)  film's strains (%)
Ge         (1 1 1)     (0 0 1)                       1:1       13.8  -2.19 -2.19
GaAs       (1 1 1)     (0 0 1)                       1:1       13.8  -2.27 -2.27
InP        (1 1 1)     (0 0 1)                       1:1       15.0  +1.83 +1.83
LiF        (0 0 1)     (1 0 1)                      1:15      118.6  +1.61 -2.70
substrates that match: 4 of 29
```

```
F2-1: Cm, a b c 7.094 4.096 43.675, angles 90.0 93.1 90.0, from DFT
substrate  face        film plane  cells, film:substrate  area (Å²)  film's strains (%)
Ge         (1 1 1)     (0 0 1)                       1:1       13.8  -2.39 -2.39
GaAs       (1 1 1)     (0 0 1)                       1:1       13.8  -2.47 -2.47
InP        (1 1 1)     (0 0 1)                       1:1       15.0  +1.63 +1.62
substrates that match: 3 of 29
```

```
F2-2: Cm, a b c 7.098 4.098 43.757, angles 90.0 93.1 90.0, from DFT
substrate  face        film plane  cells, film:substrate  area (Å²)  film's strains (%)
Ge         (1 1 1)     (0 0 1)                       1:1       13.8  -2.44 -2.44
GaAs       (1 1 1)     (0 0 1)                       1:1       13.8  -2.52 -2.52
InP        (1 1 1)     (0 0 1)                       1:1       15.0  +1.57 +1.57
substrates that match: 3 of 29
```

```
F3-6: R-3m, a b c 4.091 4.091 87.452, angles 90.0 90.0 120.0, from DFT
substrate  face        film plane  cells, film:substrate  area (Å²)  film's strains (%)
Ge         (1 1 1)     (0 0 1)                       1:1       13.8  -2.26 -2.26
GaAs       (1 1 1)     (0 0 1)                       1:1       13.8  -2.34 -2.34
InP        (1 1 1)     (0 0 1)                       1:1       15.0  +1.76 +1.76
LiF        (0 0 1)     (1 0 1)                      1:15      118.6  +2.24 -2.77
substrates that match: 4 of 29
```

```
S233: P6_3mc, a b c 4.091 4.091 14.615, angles 90.0 90.0 120.0, from DFT
substrate  face        film plane  cells, film:substrate  area (Å²)  film's strains (%)
Ge         (1 1 1)     (0 0 1)                       1:1       13.8  -2.27 -2.27
GaAs       (1 1 1)     (0 0 1)                       1:1       13.8  -2.36 -2.36
InP        (1 1 1)     (0 0 1)                       1:1       15.0  +1.74 +1.74
MgO        (1 1 0)     (1 0 0)                       1:5       62.0  +2.33 +1.28
KTaO3      (0 0 1)     (1 0 2)                       1:4       63.4  -1.94 -2.67
LiF        (0 0 1)     (1 0 2)                       1:8       63.3  -2.06 -2.79
substrates that match: 8 of 29, the first 6 shown
```

```
S306: R3m, a b c 4.086 4.086 66.028, angles 90.0 90.0 120.0, from DFT
substrate  face        film plane  cells, film:substrate  area (Å²)  film's strains (%)
Ge         (1 1 1)     (0 0 1)                       1:1       13.8  -2.15 -2.15
GaAs       (1 1 1)     (0 0 1)                       1:1       13.8  -2.23 -2.23
InP        (1 1 1)     (0 0 1)                       1:1       15.0  +1.88 +1.88
KTaO3      (1 1 0)     (0 1 2)                       1:4       89.7  +1.76 -2.54
LiF        (0 0 1)     (1 0 1)                      1:11       87.0  -0.76 -2.66
MgO        (0 0 1)     (0 1 5)                      1:11       96.4  +2.47 +1.06
substrates that match: 6 of 29
```

Those substrates' conventional cells, in Å, as relaxed in r²SCAN+rVV10:
```
Ge       Fd-3m     5.654 5.654 5.654
GaAs     F-43m     5.649 5.649 5.649
InP      F-43m     5.887 5.887 5.887
MgO      Fm-3m     4.187 4.187 4.187
KTaO3    Pm-3m     3.982 3.982 3.982
Al2O3    R-3c      4.750 4.750 12.962
LiF      Fm-3m     3.977 3.977 3.977
```
